# The orderings of HfMo3F22 on framework F1

The nominal charges in HfMo3F22 are Hf +4, Mo +6 and F -1. This lists ways in which its elements can be arranged on one framework, each relaxed, atoms and cell together. These energies come from a learned interatomic potential, not from DFT, and are for static structures at zero pressure.

Framework F1 was taken from state S10. In its cell of 52 atoms, Mo and Hf share sites, which gives 28 arrangements. With the shared sites taken as alike it has space group P-1, and 2 symmetry operations map the cell on itself. Symmetry leaves 16 distinct ones, and all were relaxed. In 8 the atoms left the framework as they relaxed.

The mean cell, in Å and degrees: a 5.082, b 9.888, c 15.354, α 90.0, β 95.1, γ 100.5
Its other atoms, in fractional coordinates:
F 0.132 0.688 0.115
F 0.972 0.518 0.236
F 0.525 0.559 0.346
F 0.779 0.812 0.385
F 0.117 0.604 0.426
F 0.382 0.854 0.469
F 0.657 0.649 0.031
F 0.485 0.474 0.156
F 0.764 0.734 0.702
F 0.597 0.059 0.337
F 0.397 0.939 0.659
F 0.217 0.272 0.297
F 0.828 0.314 0.382
F 0.256 0.778 0.782
F 0.918 0.904 0.577
F 0.026 0.027 0.247
F 0.053 0.079 0.938
F 0.526 0.027 0.845
F 0.837 0.828 0.890
F 0.468 0.961 0.156
F 0.183 0.192 0.112
F 0.437 0.885 0.986
F 0.585 0.121 0.020
F 0.963 0.945 0.059
F 0.004 0.484 0.768
F 0.862 0.406 0.571
F 0.382 0.360 0.489
F 0.849 0.304 0.885
F 0.495 0.538 0.845
F 0.700 0.233 0.695
F 0.623 0.157 0.527
F 0.262 0.284 0.806
F 0.992 0.978 0.747
F 0.723 0.217 0.213
F 0.286 0.770 0.306
F 0.603 0.645 0.511
F 0.868 0.438 0.073
F 0.731 0.724 0.194
F 0.322 0.357 0.970
F 0.214 0.186 0.613
F 0.459 0.444 0.657
F 0.129 0.571 0.925
F 0.154 0.690 0.615
F 0.084 0.095 0.423
The shared sites:
1 0.298 0.051 0.091
2 0.722 0.968 0.923
3 0.448 0.706 0.406
4 0.809 0.579 0.137
5 0.075 0.836 0.673
6 0.919 0.166 0.330
7 0.538 0.298 0.595
8 0.182 0.428 0.861

Each line gives the elements on the shared sites in that order, the space group before relaxing if it isn't P1, the number of arrangements that symmetry makes the same as this one, the relaxed volume in Å³/atom, and the energy in meV per atom above the lowest state of HfMo3F22 that the search found. 

Mo Mo Hf Mo Mo Mo Hf Mo, P-1, ×1, 14.67, +244.9
Hf Mo Mo Mo Mo Mo Hf Mo, ×2, 14.95, +95.7
Hf Mo Mo Hf Mo Mo Mo Mo, ×2, 14.48, +80.8
Mo Mo Hf Hf Mo Mo Mo Mo, ×2, 15.72, +160.5, left the framework
Mo Mo Mo Hf Hf Mo Mo Mo, ×2, 15.15, +106.4, left the framework
Mo Hf Mo Hf Mo Mo Mo Mo, ×2, 14.44, +85.8
Mo Mo Mo Mo Hf Mo Hf Mo, ×2, 14.33, +149.0
Mo Mo Mo Mo Hf Hf Mo Mo, P-1, ×1, 14.68, +40.7, left the framework
Mo Mo Mo Hf Mo Mo Mo Hf, P-1, ×1, 15.33, +154.8, left the framework
Hf Hf Mo Mo Mo Mo Mo Mo, P-1, ×1, 14.16, +2.0
Mo Mo Hf Mo Hf Mo Mo Mo, ×2, 14.13, +2.1, left the framework
Hf Mo Mo Mo Hf Mo Mo Mo, ×2, 14.49, +47.3
Hf Mo Hf Mo Mo Mo Mo Mo, ×2, 14.15, +97.8
Mo Hf Mo Mo Hf Mo Mo Mo, ×2, 14.14, +2.0, left the framework
Mo Mo Mo Hf Mo Mo Hf Mo, ×2, 14.78, +118.9, left the framework
Mo Mo Mo Hf Mo Hf Mo Mo, ×2, 13.78, +119.2, left the framework

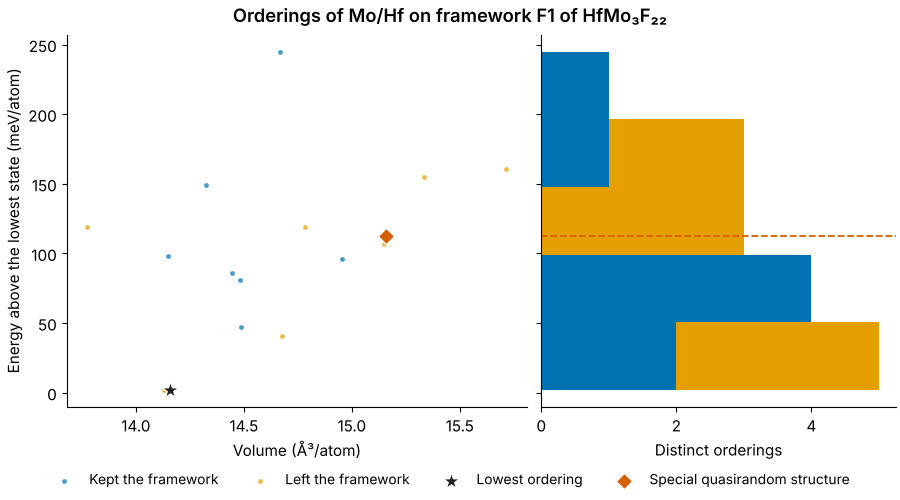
The 16 distinct orderings of Mo/Hf in the 52-atom cell of framework F1 lie from +2.0 to +244.9 meV/atom once relaxed. The special quasirandom structure lies at +112.6. The mean over all arrangements is +91.9. In 8 the atoms left the framework.
